# Photoelasticity: VCo5F20, polymorph S9

The nominal charges in VCo5F20 are V +5, Co +3 and F -1.

The modes are from r²SCAN+rVV10 with a Hubbard U of 4.9 eV on Co, and the response to a field from HSE06, in our DFT code. The log of the vibrations tells of the spins and the U.

A strain changes the refractive indices. The photoelastic tensor p is the slope of the inverse of ε∞ against the strain.

The relaxed cell was strained in each of the six ways, in both senses, with the atoms held at their fractional places. The stress in GPa, positive in tension, and the forces in eV/Å are from r²SCAN+rVV10 with a Hubbard U of 4.9 eV on Co on a mesh of 6×5×3 k-points. ε∞ is from HSE06 on a mesh of 3×3×2. Shears are engineering strains, and tensors are listed as xx, yy, zz, yz, xz and xy. Our DFT code returned:

```
strain xx +1%
stress 2.0351 1.1588 0.8209 -0.1034 0.0051 0.0186
ε∞ 2.796134 2.820099 2.866024 -0.044379 0.074422 -0.041562
F1 0.09991 -0.00964 0.04930
F2 0.12894 -0.03697 0.05316
F3 -0.10913 0.02364 -0.05653
F4 0.09580 0.02381 0.01618
F5 0.05484 0.00727 -0.03728
F6 -0.01562 0.00625 0.00268
F7 -0.06525 0.03124 0.00654
F8 0.07581 -0.01210 -0.05297
F9 -0.34293 -0.15489 0.09289
F10 0.09971 -0.10097 -0.04687
F11 -0.01451 -0.01128 -0.06220
F12 -0.03916 0.01218 0.05383
F13 0.06586 0.00040 -0.03799
F14 0.06559 0.09902 0.02879
F15 -0.06375 0.00032 -0.04264
F16 -0.05895 -0.03478 0.03432
F17 0.05693 0.01647 0.05516
F18 -0.05981 0.00246 0.00076
F19 -0.04647 0.00814 -0.07481
F20 -0.07116 0.06536 0.01946
V1 0.17001 0.12787 0.00563
Co1 -0.05114 -0.02462 -0.01781
Co2 -0.01053 0.00709 -0.00539
Co3 0.01896 0.02891 0.01293
Co4 -0.01301 -0.01014 0.02800
Co5 0.02907 -0.06502 -0.02510

strain xx -1%
stress -2.1317 -1.2246 -0.8644 0.1142 0.0042 -0.0249
ε∞ 2.778523 2.832101 2.879114 -0.046758 0.074743 -0.042865
F1 -0.10198 0.00894 -0.05522
F2 -0.13918 0.04299 -0.05826
F3 0.11746 -0.02887 0.06084
F4 -0.10727 -0.02908 -0.01307
F5 -0.05428 -0.00879 0.04334
F6 0.02012 -0.00331 -0.00409
F7 0.07468 -0.03694 0.00112
F8 -0.08365 0.00802 0.05658
F9 0.35979 0.16652 -0.10037
F10 -0.09959 0.10128 0.04727
F11 0.01027 0.01433 0.06054
F12 0.04404 -0.00798 -0.05711
F13 -0.07357 -0.00678 0.04087
F14 -0.06553 -0.09961 -0.02947
F15 0.06403 -0.00070 0.04502
F16 0.06157 0.03250 -0.03837
F17 -0.05776 -0.01867 -0.05970
F18 0.05794 -0.00140 -0.00519
F19 0.04567 -0.00776 0.07413
F20 0.07266 -0.06497 -0.02088
V1 -0.17560 -0.13489 0.00153
Co1 0.05286 0.02791 0.01944
Co2 0.01213 -0.00816 0.00811
Co3 -0.01948 -0.02819 -0.01425
Co4 0.01606 0.01361 -0.02781
Co5 -0.03139 0.07004 0.02503

strain yy +1%
stress 1.1547 2.4351 0.6558 0.2458 0.0138 -0.0268
ε∞ 2.781064 2.835333 2.867537 -0.047214 0.074849 -0.040960
F1 0.01787 -0.02161 0.02603
F2 0.04832 0.01381 0.05392
F3 -0.03713 -0.01585 -0.04203
F4 0.02199 0.07517 0.01420
F5 0.01269 0.00127 0.01004
F6 0.01321 0.03787 -0.00935
F7 -0.00911 0.02585 0.02583
F8 -0.00355 -0.09369 -0.04941
F9 -0.11735 -0.11554 0.04449
F10 0.13993 -0.32294 -0.11363
F11 0.00869 -0.02083 -0.03799
F12 0.01162 0.09925 0.05749
F13 -0.00391 -0.09904 -0.04797
F14 0.14789 0.31281 0.07999
F15 -0.01215 -0.07254 -0.04361
F16 -0.05035 -0.14129 -0.00966
F17 0.00385 0.06704 0.04923
F18 -0.02471 0.01551 -0.04032
F19 -0.01339 0.00499 -0.03451
F20 -0.08556 0.41436 0.08417
V1 0.03049 -0.05288 0.02502
Co1 -0.02730 -0.02651 0.02060
Co2 -0.00796 0.00017 0.00416
Co3 0.06194 0.09055 -0.03828
Co4 -0.00787 0.00136 -0.02325
Co5 -0.11815 -0.17728 -0.00514

strain yy -1%
stress -1.2291 -2.5896 -0.6845 -0.2895 -0.0183 0.0231
ε∞ 2.793224 2.817003 2.877201 -0.043606 0.073936 -0.043439
F1 -0.01750 0.02136 -0.02992
F2 -0.04567 -0.02326 -0.05889
F3 0.03371 0.02499 0.04447
F4 -0.02593 -0.07993 -0.01370
F5 -0.01053 -0.00123 -0.01204
F6 -0.01516 -0.04291 0.00656
F7 0.00921 -0.02716 -0.02724
F8 0.01045 0.10549 0.05236
F9 0.11842 0.11625 -0.04493
F10 -0.14953 0.33961 0.12199
F11 -0.01157 0.02225 0.03542
F12 -0.01873 -0.10941 -0.06188
F13 0.01158 0.10929 0.05261
F14 -0.16130 -0.33310 -0.08691
F15 0.00954 0.07957 0.04564
F16 0.05414 0.15151 0.01694
F17 -0.00097 -0.07365 -0.05259
F18 0.02390 -0.01543 0.04233
F19 0.01192 -0.00416 0.03252
F20 0.09549 -0.44762 -0.09443
V1 -0.02707 0.07241 -0.01954
Co1 0.02627 0.02617 -0.01951
Co2 0.00795 -0.00022 -0.00414
Co3 -0.06789 -0.09753 0.03939
Co4 0.00819 -0.00091 0.02773
Co5 0.13111 0.18762 0.00777

strain zz +1%
stress 0.8218 0.6583 2.5533 -0.1087 0.1295 -0.0214
ε∞ 2.782139 2.820642 2.883272 -0.045084 0.075211 -0.043286
F1 0.13443 -0.00983 0.17230
F2 0.01617 0.01244 0.03166
F3 -0.02169 0.00395 -0.02709
F4 0.00340 -0.00763 0.06602
F5 0.11782 0.03258 -0.11542
F6 -0.00748 0.00966 -0.00129
F7 0.01675 -0.00057 0.16182
F8 0.01310 -0.00578 -0.02655
F9 -0.06209 -0.03687 0.06067
F10 0.04909 -0.06911 -0.06827
F11 -0.03121 0.00771 -0.21357
F12 -0.02578 -0.00518 0.03549
F13 0.01886 -0.00519 -0.02858
F14 0.02203 0.04106 0.02039
F15 -0.02329 -0.01945 -0.05032
F16 -0.06958 -0.05883 0.13484
F17 0.02108 0.02285 0.04140
F18 -0.11848 -0.00792 -0.03429
F19 -0.12641 0.02533 -0.36162
F20 -0.01649 0.07208 0.05839
V1 -0.07222 -0.01001 -0.06735
Co1 0.01679 0.02080 0.03456
Co2 0.03488 -0.00148 -0.05500
Co3 -0.04905 -0.08407 0.04813
Co4 0.10617 -0.00918 0.19468
Co5 0.05318 0.08268 -0.01097

strain zz -1%
stress -0.8630 -0.6820 -2.7607 0.1258 -0.1413 0.0219
ε∞ 2.792195 2.831243 2.862815 -0.046090 0.073904 -0.041037
F1 -0.14955 0.01013 -0.18707
F2 -0.01619 -0.01338 -0.03251
F3 0.02225 -0.00424 0.02662
F4 0.00042 0.00993 -0.07430
F5 -0.12963 -0.03702 0.12771
F6 0.00398 -0.00966 0.00888
F7 -0.02240 0.00190 -0.17650
F8 -0.01340 0.00663 0.02676
F9 0.06040 0.03625 -0.06100
F10 -0.04762 0.06909 0.06878
F11 0.03833 -0.01128 0.23184
F12 0.02745 0.00712 -0.03463
F13 -0.01975 0.00329 0.02906
F14 -0.02164 -0.04049 -0.02046
F15 0.01936 0.02208 0.05032
F16 0.07685 0.05824 -0.15434
F17 -0.01806 -0.02632 -0.04217
F18 0.13091 0.00900 0.03389
F19 0.13921 -0.02774 0.39137
F20 0.01543 -0.07309 -0.06022
V1 0.07959 0.01352 0.07554
Co1 -0.01831 -0.02141 -0.03550
Co2 -0.03828 0.00095 0.06149
Co3 0.05289 0.09113 -0.05404
Co4 -0.11725 0.01197 -0.21177
Co5 -0.05499 -0.08661 0.01225

strain yz +2%
stress -0.2334 0.5222 -0.2497 1.0759 -0.0224 -0.0487
ε∞ 2.787781 2.821539 2.873757 -0.030489 0.074885 -0.041651
F1 -0.03285 0.06082 -0.02571
F2 -0.02927 0.05027 0.03568
F3 0.03195 -0.03661 0.00531
F4 0.00859 -0.01183 -0.02779
F5 -0.02274 -0.00022 0.07993
F6 0.00116 -0.00250 -0.00429
F7 0.03567 0.01190 -0.00144
F8 -0.04759 -0.06812 -0.00279
F9 0.10225 0.09031 -0.08775
F10 0.12273 -0.21111 -0.17763
F11 0.01157 -0.08070 0.04846
F12 0.04261 0.07960 -0.00530
F13 -0.02313 -0.07577 -0.02070
F14 0.08282 0.16794 0.06692
F15 0.02428 -0.06609 -0.01448
F16 -0.02467 -0.04913 -0.07134
F17 -0.03102 0.05619 0.01697
F18 0.01466 -0.00416 -0.04814
F19 0.01856 -0.03476 0.05037
F20 -0.03379 0.20940 0.15415
V1 -0.16073 0.00202 0.03568
Co1 0.02084 0.01916 0.04163
Co2 -0.02801 0.01951 0.00700
Co3 0.06256 -0.01260 -0.16650
Co4 -0.02314 -0.04602 -0.02782
Co5 -0.12329 -0.06748 0.13959

strain yz -2%
stress 0.1987 -0.5430 0.2177 -1.0869 0.0292 0.0673
ε∞ 2.786626 2.830832 2.871939 -0.060389 0.074255 -0.041737
F1 0.03083 -0.06011 0.01848
F2 0.02298 -0.04029 -0.03986
F3 -0.02256 0.02148 -0.00425
F4 -0.00957 0.01109 0.02493
F5 0.02138 0.00078 -0.08275
F6 -0.00254 -0.00145 0.00302
F7 -0.03200 -0.01572 -0.00036
F8 0.04711 0.06542 0.00144
F9 -0.10060 -0.09065 0.08672
F10 -0.13197 0.22269 0.18188
F11 -0.01156 0.08171 -0.04285
F12 -0.02919 -0.07032 0.00792
F13 0.01287 0.07003 0.01948
F14 -0.08541 -0.17113 -0.06639
F15 -0.02366 0.06864 0.01863
F16 0.02967 0.05734 0.07598
F17 0.02814 -0.05624 -0.02221
F18 -0.01693 0.00570 0.04810
F19 -0.01979 0.03662 -0.05175
F20 0.03759 -0.22001 -0.15640
V1 0.16795 -0.00430 -0.04026
Co1 -0.02109 -0.01833 -0.03611
Co2 0.02722 -0.02011 -0.00394
Co3 -0.05775 0.01516 0.17113
Co4 0.01844 0.04934 0.03160
Co5 0.12043 0.06271 -0.14217

strain xz +2%
stress -0.0291 0.0215 0.2158 -0.0164 1.3152 -0.3225
ε∞ 2.790846 2.830109 2.874442 -0.044811 0.084704 -0.044025
F1 0.11857 -0.02119 0.20073
F2 0.07653 -0.04337 0.01837
F3 -0.08648 0.03772 -0.04475
F4 -0.00738 0.01988 -0.04390
F5 -0.03580 -0.00687 0.10607
F6 0.01471 0.00620 0.02626
F7 -0.06064 0.04797 0.01359
F8 -0.07979 -0.06130 0.03866
F9 0.20059 0.10019 -0.14465
F10 -0.10580 0.10825 0.09290
F11 -0.09089 0.00798 -0.13809
F12 0.07225 0.04854 -0.04194
F13 -0.04382 -0.03190 0.00817
F14 0.05689 0.07398 0.02628
F15 -0.00135 -0.02303 -0.04941
F16 0.05287 0.00629 -0.07450
F17 0.02626 0.03246 0.05429
F18 0.00405 0.00961 -0.10456
F19 -0.11737 0.01858 -0.22553
F20 0.04118 -0.04777 -0.05073
V1 0.00817 -0.14811 -0.00459
Co1 -0.03426 -0.00601 -0.06757
Co2 0.00032 -0.00817 0.06790
Co3 0.00563 0.06094 -0.04601
Co4 0.05664 -0.02595 0.26522
Co5 -0.07108 -0.15492 0.11781

strain xz -2%
stress -0.0275 -0.0393 -0.3332 0.0368 -1.3208 0.3089
ε∞ 2.783625 2.822627 2.869846 -0.046229 0.064400 -0.040425
F1 -0.13270 0.02299 -0.21966
F2 -0.08014 0.04324 -0.01921
F3 0.09189 -0.04111 0.04439
F4 0.00298 -0.01938 0.03466
F5 0.03382 0.00241 -0.09142
F6 -0.01728 -0.00318 -0.02032
F7 0.06404 -0.05391 -0.02620
F8 0.07461 0.05889 -0.03703
F9 -0.19039 -0.09523 0.14453
F10 0.10308 -0.10475 -0.09341
F11 0.09254 -0.01035 0.15178
F12 -0.06772 -0.04460 0.04168
F13 0.04611 0.03214 -0.00954
F14 -0.05760 -0.07522 -0.02436
F15 -0.00017 0.01986 0.05472
F16 -0.04886 -0.00536 0.06243
F17 -0.02562 -0.03246 -0.06267
F18 -0.00043 -0.00522 0.10658
F19 0.12290 -0.01963 0.24397
F20 -0.03809 0.04588 0.05025
V1 -0.00269 0.14896 0.00636
Co1 0.03418 0.00718 0.07706
Co2 -0.00167 0.00895 -0.06089
Co3 -0.00182 -0.06057 0.03856
Co4 -0.06683 0.02548 -0.27954
Co5 0.06587 0.15500 -0.11273

strain xy +2%
stress -0.0250 -0.1243 -0.0646 -0.0462 -0.3158 2.2056
ε∞ 2.787646 2.827138 2.872479 -0.045564 0.072580 -0.023539
F1 -0.01688 0.05057 -0.00605
F2 -0.10801 0.00930 -0.07481
F3 0.08166 0.00495 0.07223
F4 0.05982 0.08612 0.03609
F5 0.00895 0.01874 0.00437
F6 -0.00494 0.03562 0.00644
F7 0.05771 -0.04059 -0.00484
F8 0.03510 -0.04655 -0.07008
F9 -0.31688 -0.23716 0.09574
F10 -0.23684 0.24979 0.12454
F11 -0.02599 0.01297 0.02984
F12 -0.03494 0.03089 0.06971
F13 0.06314 -0.02612 -0.04712
F14 0.15782 0.25855 0.07122
F15 0.06220 0.01559 0.06000
F16 -0.06085 -0.07162 0.00215
F17 -0.03926 -0.04097 -0.06647
F18 0.01348 -0.03017 0.02118
F19 0.00848 -0.01062 0.01686
F20 0.12788 -0.22634 -0.03532
V1 0.28354 0.10691 -0.20494
Co1 -0.04876 -0.02727 0.03771
Co2 0.00882 -0.00414 -0.02654
Co3 0.05440 0.10447 0.01256
Co4 -0.01917 -0.01650 -0.02894
Co5 -0.11046 -0.20641 -0.09551

strain xy -2%
stress -0.1202 -0.0132 0.0243 0.0716 0.3186 -2.1662
ε∞ 2.787898 2.825913 2.873257 -0.044804 0.076354 -0.059153
F1 0.01390 -0.04848 -0.00074
F2 0.07127 0.02414 0.06095
F3 -0.04924 -0.03499 -0.06140
F4 -0.07142 -0.09585 -0.03184
F5 -0.00784 -0.01886 -0.00083
F6 0.00842 -0.03668 -0.01116
F7 -0.05162 0.03666 0.00813
F8 -0.04046 0.05333 0.07878
F9 0.33965 0.24890 -0.10637
F10 0.22537 -0.22646 -0.11474
F11 0.01964 -0.00834 -0.03287
F12 0.06611 -0.01131 -0.06962
F13 -0.10022 0.00340 0.04660
F14 -0.16766 -0.28217 -0.07863
F15 -0.05644 -0.01259 -0.05416
F16 0.06390 0.07693 -0.00190
F17 0.03598 0.03537 0.05758
F18 -0.01284 0.02868 -0.01917
F19 -0.00907 0.01044 -0.01842
F20 -0.12690 0.21223 0.03347
V1 -0.28280 -0.12161 0.20190
Co1 0.04867 0.03365 -0.03680
Co2 -0.00346 0.00564 0.02760
Co3 -0.06002 -0.11199 -0.01502
Co4 0.02580 0.01457 0.03412
Co5 0.12128 0.22540 0.10454
```

For the strain xx, ε∞ xx has the slope (2.796134 − 2.778523)/0.02 = 0.8806. The slope of the inverse is −ε∞⁻¹ (slope) ε∞⁻¹. Here and for the indices, ε∞ is the unstrained one of the permittivity's run, from a mesh of 3×3×2, whose xx, yy, zz, yz, xz and xy are 2.7869, 2.8256, 2.8723, -0.0455, 0.0745, -0.0421. With the light's pairs xx, yy, zz, yz, xz and xy as rows and the strains as columns, and averaged over the symmetry, p with the atoms held is:

```
-0.114   0.078   0.066  -0.004  -0.020  -0.003
 0.075  -0.115   0.067   0.026  -0.023  -0.007
 0.079   0.060  -0.124  -0.008  -0.011   0.002
-0.012   0.022  -0.008  -0.092  -0.006   0.005
 0.003  -0.009  -0.006  -0.003  -0.062   0.010
-0.008  -0.017   0.016   0.002   0.010  -0.113
```

The strain's forces shift the atoms by the inverse of the force constants times those forces, and the Raman tensors turn the shifts into a further change of ε∞, 4π/V times their product. That adds:

```
 0.207   0.151   0.169   0.015   0.025   0.005
 0.119   0.224   0.160   0.012   0.027   0.006
 0.151   0.153   0.288   0.024  -0.002   0.008
-0.008  -0.002   0.023   0.054  -0.008   0.019
 0.042   0.020  -0.026  -0.001   0.018  -0.016
 0.016   0.003   0.000   0.004   0.001   0.042
```

So the whole tensor is:

```
 0.093   0.229   0.235   0.012   0.005   0.002
 0.193   0.109   0.227   0.038   0.003  -0.001
 0.230   0.213   0.164   0.015  -0.013   0.010
-0.020   0.020   0.016  -0.038  -0.015   0.025
 0.045   0.011  -0.033  -0.004  -0.045  -0.006
 0.007  -0.014   0.017   0.006   0.011  -0.071
```

The strain zz was repeated from a mesh of 5×4×2, which returned these values of ε∞ for its two senses:

```
2.783964 2.822186 2.883368 -0.044920 0.075290 -0.043135
2.794046 2.832786 2.862918 -0.045913 0.073988 -0.040884
```

Its largest entry is p₁₃ = 0.235. The tests of the frequencies move the ions' part by up to 0.0018, and an error of 0% in every Raman tensor, half of the largest change that the finer mesh made in a tensor's square, by up to 0.0007. That repeat moves its column by up to 0.0002. In quadrature, and rounded up, that is ±0.002. The cutoff and the size of the strains weren't tested.

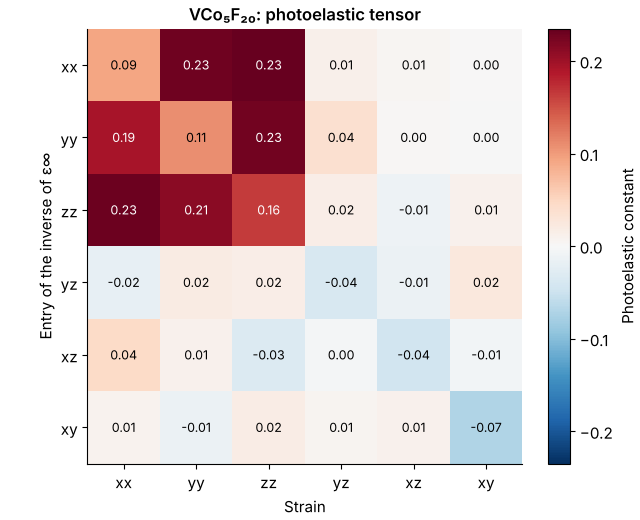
The photoelastic constants of polymorph S9 of VCo5F20, with the atoms free: the change of each entry of the inverse of ε∞ for each strain.

The same stresses and forces give the elastic constants in GPa, with the atoms free:

```
 70.0   36.8   18.4   -5.8   -4.2   -0.6
 36.8   83.2   18.0   -7.9   -1.0   -1.7
 18.4   18.0   92.3  -10.1   -2.8    4.0
 -5.8   -7.9  -10.1   21.9    0.3   -0.4
 -4.2   -1.0   -2.8    0.3   26.0   -1.2
 -0.6   -1.7    4.0   -0.4   -1.2   56.4
```

Their inverse gives the strains for a pressure of 1 GPa as -0.9251, -0.6913, -0.8694, -0.8879, -0.2583, 0.0202%. Through p, ε∞ then changes by 0.03579, 0.03887 and 0.04245 along x, y and z, and over 2n that is 0.01072, 0.01156 and 0.01252 in the index for each GPa.

Sound bends light in proportion to n⁶p²/ρv³. The density ρ is 3939 kg/m³, and the speed v of a compression along each axis, taken as √(C/ρ) with that axis's own constant, is 4215, 4596 and 4841 m/s. With the light's polarisation as rows and the sound's direction as columns, the figures in 10⁻¹⁵ s³/kg are:

```
0.64  2.98  2.67
2.85  0.71  2.59
4.25  2.81  1.43
```

That leaves out the coupling to shear waves along an axis of low symmetry.

The error bars are numerical, and rounded up. They leave out the functional's own error, which is usually the larger, and all effects of temperature.

```
Our DFT code, r²SCAN+rVV10+U with spin, the stress and forces of a strained cell: 26 atoms (P1 at rest), 6×5×3 k-points, 500 eV, 33 s (median of 12 runs) on one NVIDIA GB200 GPU
Our DFT code, HSE06 with spin, ε∞ of a strained cell: 26 atoms (P1 at rest), 3×3×2 k-points, 500 eV, 173 s (median of 12 runs) on one NVIDIA GB200 GPU
Our DFT code, HSE06 with spin, ε∞ of a strained cell, from a finer mesh: 26 atoms (P1 at rest), 5×4×2 k-points, 500 eV, 5.6 min (median of 2 runs) on one NVIDIA GB200 GPU
```
